# Powder patterns and thermal motion: TiRe6Si2O18, polymorph S8

DFT here is VASP in r²SCAN+rVV10.

The nominal charges in TiRe6Si2O18 are Ti +4, Re +4, Si +4 and O -2.

The phonons here are calculated in the learned interatomic potential that was used for the structure search.

A powder pattern is how a laboratory would recognise the phase. The lines' places follow from the cell by Bragg's law, λ = 2d sin θ, and their strengths from the structure factor F = Σ f·exp(−2π² g·U·g)·exp(2πi g·r), summed over the atoms. Here g is the reciprocal vector of length 1/d, r an atom's place, U its tensor of mean square displacements, and f its scattering strength. For X-rays f starts at the atomic number and falls with sin θ/λ, and for neutrons it's a fixed length, which doesn't grow with the atomic number. Both come from standard tables for neutral, natural atoms. The wavelength is set to λ = 1.5406 Å (copper Kα₁) throughout.

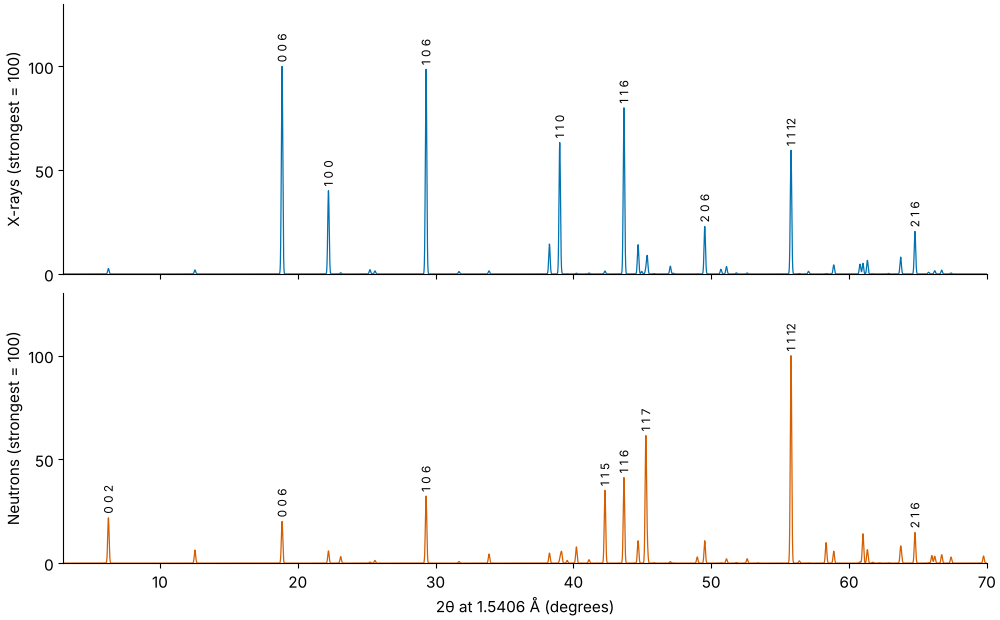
The calculated powder pattern of S8, for X-rays (top) and neutrons (bottom). Lines are given a full width of 0.12°, and some strong peaks are labelled, in the conventional cell of S8, by the reflection that adds the most at their top.

## Polymorph S8

DFT's static cell, in P6_3/mcm, has a = 4.602, b = 4.602 and c = 28.136 Å, with α = 90.0°, β = 90.0° and γ = 120.0°. The thermal strain comes from the learned potential's phonons in twelve strained cells. To first order it is the elastic compliance times Σ E·γ/V, where E is a mode's energy with its zero-point part, γ its Grüneisen tensor and V the volume. At 300 K that gives 0.27%, 0.27% and 0.24% along a, b and c. The cell then has a = 4.614, b = 4.614 and c = 28.204 Å, with α = 90.0°, β = 90.0° and γ = 120.0°, which is 0.8% larger in volume. The fractional coordinates are left as DFT's.

### Thermal motion

An atom of mass m has U = Σ E·e·e*/(m·ω²), averaged over the mesh's wave vectors and summed over the branches, where E is a mode's energy with its zero-point part and e the atom's part of its eigenvector. These come from the learned potential's harmonic phonons, on a mesh of 12×12×2. A finite mesh misses a little of the longest waves' motion. At 300 K the distinct sites have the following, in Å², with B = 8π²U for the mean.

| Element and Wyckoff letter | x | y | z | Least U | Middle | Greatest | Mean U | B |
| --- | --- | --- | --- | --- | --- | --- | --- | --- |
| O k | 0.6784 | 0.6784 | 0.7046 | 0.0025 | 0.0035 | 0.0058 | 0.0039 | 0.31 |
| O k | 0.3094 | 0.0000 | 0.3831 | 0.0022 | 0.0030 | 0.0047 | 0.0033 | 0.26 |
| O k | 0.3109 | 0.0000 | 0.5436 | 0.0022 | 0.0029 | 0.0045 | 0.0032 | 0.25 |
| Si e | 0.0000 | 0.0000 | 0.5802 | 0.0020 | 0.0023 | 0.0023 | 0.0022 | 0.17 |
| Ti a | 0.0000 | 0.0000 | 0.7500 | 0.0023 | 0.0023 | 0.0023 | 0.0023 | 0.18 |
| Re d | 0.3333 | 0.6667 | 0.5000 | 0.0014 | 0.0014 | 0.0015 | 0.0014 | 0.11 |
| Re h | 0.3333 | 0.6667 | 0.3396 | 0.0016 | 0.0016 | 0.0017 | 0.0016 | 0.13 |

| T (K) | Mean U of O | Mean U of Si | Mean U of Ti | Mean U of Re |
| --- | --- | --- | --- | --- |
| 0 | 0.0022 | 0.0013 | 0.0012 | 0.0005 |
| 100 | 0.0024 | 0.0015 | 0.0013 | 0.0007 |
| 200 | 0.0028 | 0.0018 | 0.0017 | 0.0011 |
| 300 | 0.0035 | 0.0022 | 0.0023 | 0.0015 |
| 400 | 0.0042 | 0.0027 | 0.0029 | 0.0020 |
| 600 | 0.0059 | 0.0037 | 0.0042 | 0.0030 |
| 900 | 0.0084 | 0.0054 | 0.0061 | 0.0045 |

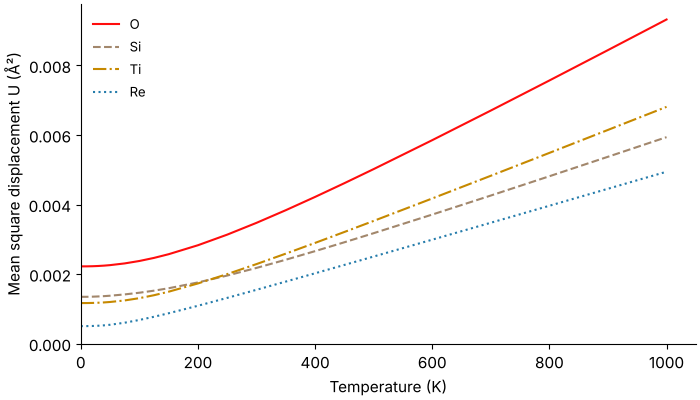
The harmonic mean square displacement along one direction in S8, averaged over directions and over each element's atoms. What remains at 0 K is zero-point motion.

### The strongest X-ray line, worked through

For 0 0 6, d = 4.7006 Å, so 2θ = 18.86° and sin θ/λ = 0.1064 per Å. Each element's sum is over its atoms in the calculated cell of 54, and holds their phases and thermal factors.

| Element | f (electrons) | Sum, real part | Imaginary part |
| --- | --- | --- | --- |
| O | 7.16 | −2.820 | 0.000 |
| Si | 11.95 | −3.964 | 0.000 |
| Ti | 19.17 | −1.996 | 0.000 |
| Re | 70.39 | 11.763 | 0.000 |

Adding f times each sum gives |F| = 722.2 electrons. The line's strength is |F|² times the number of equivalent reflections, 2, times the Lorentz and polarisation factor (1 + cos²2θ)/(sin²θ·cos θ) = 71.6. Neutrons have the same form without the factor 1 + cos²2θ.

### Lines

From 2θ = 3.1° to 70°, 46 distinct reflections reach 1% of the strongest for X-rays or for neutrons. Reflections that overlap are listed apart.

| h k l | d (Å) | 2θ (°) | Equivalents | X-ray F (electrons) | X-ray strength (strongest = 100) | Neutron F (fm) | Neutron strength (strongest = 100) |
| --- | --- | --- | --- | --- | --- | --- | --- |
| 0 0 2 | 14.1019 | 6.26 | 2 | 38.2 | 2.6 | 28.8 | 21.8 |
| 0 0 4 | 7.0510 | 12.54 | 2 | 66.0 | 1.9 | 30.9 | 6.3 |
| 0 0 6 | 4.7006 | 18.86 | 2 | 722.2 | 100.0 | 82.3 | 20.1 |
| 1 0 0 | 3.9958 | 22.23 | 6 | 312.9 | 40.1 | 30.3 | 5.9 |
| 1 0 2 | 3.8444 | 23.12 | 12 | 27.9 | 0.6 | 16.2 | 3.2 |
| 0 0 8 | 3.5255 | 25.24 | 2 | 140.6 | 2.1 | 17.9 | 0.5 |
| 1 0 4 | 3.4764 | 25.60 | 12 | 49.1 | 1.5 | 11.5 | 1.3 |
| 1 0 6 | 3.0445 | 29.31 | 12 | 464.7 | 98.7 | 65.2 | 32.3 |
| 0 0 10 | 2.8204 | 31.70 | 2 | 134.6 | 1.2 | 26.9 | 0.8 |
| 1 0 8 | 2.6436 | 33.88 | 12 | 66.4 | 1.5 | 27.5 | 4.4 |
| 0 0 12 | 2.3503 | 38.26 | 2 | 580.8 | 14.4 | 79.1 | 4.8 |
| 1 1 0 | 2.3070 | 39.01 | 6 | 715.8 | 62.9 | 18.0 | 0.7 |
| 1 0 10 | 2.3042 | 39.06 | 12 | 53.8 | 0.7 | 23.3 | 2.4 |
| 1 1 1 | 2.2993 | 39.15 | 12 | 30.8 | 0.2 | 33.5 | 5.0 |
| 1 1 2 | 2.2767 | 39.55 | 12 | 20.3 | 0.1 | 17.2 | 1.3 |
| 1 1 3 | 2.2405 | 40.22 | 12 | 38.7 | 0.3 | 42.9 | 7.8 |
| 1 1 4 | 2.1926 | 41.14 | 12 | 45.3 | 0.4 | 20.0 | 1.6 |
| 1 1 5 | 2.1353 | 42.29 | 12 | 82.9 | 1.4 | 95.1 | 35.1 |
| 1 1 6 | 2.0710 | 43.67 | 12 | 647.9 | 80.0 | 106.0 | 41.2 |
| 1 0 12 | 2.0259 | 44.70 | 12 | 279.4 | 14.1 | 55.4 | 10.8 |
| 0 0 14 | 2.0146 | 44.96 | 2 | 202.2 | 1.2 | 4.4 | 0.0 |
| 1 1 7 | 2.0020 | 45.26 | 12 | 109.4 | 2.1 | 131.9 | 60.0 |
| 2 0 0 | 1.9979 | 45.36 | 6 | 313.5 | 8.6 | 71.4 | 8.8 |
| 1 1 8 | 1.9304 | 47.04 | 12 | 152.3 | 3.7 | 15.2 | 0.7 |
| 1 1 9 | 1.8578 | 48.99 | 12 | 24.5 | 0.1 | 31.4 | 3.0 |
| 2 0 6 | 1.8387 | 49.53 | 12 | 398.9 | 22.8 | 60.5 | 10.8 |
| 1 0 14 | 1.7989 | 50.71 | 12 | 128.5 | 2.2 | 7.3 | 0.2 |
| 1 1 10 | 1.7857 | 51.11 | 12 | 163.5 | 3.6 | 27.2 | 2.1 |
| 2 0 8 | 1.7382 | 52.61 | 12 | 60.5 | 0.5 | 28.1 | 2.1 |
| 1 1 12 | 1.6464 | 55.79 | 12 | 738.3 | 59.6 | 202.6 | 100.0 |
| 2 0 10 | 1.6303 | 56.39 | 12 | 48.3 | 0.2 | 21.4 | 1.1 |
| 1 0 16 | 1.6128 | 57.06 | 12 | 111.1 | 1.3 | 7.1 | 0.1 |
| 1 1 13 | 1.5804 | 58.34 | 12 | 44.1 | 0.2 | 65.9 | 9.9 |
| 0 0 18 | 1.5669 | 58.89 | 2 | 520.9 | 4.4 | 124.2 | 5.8 |
| 2 0 12 | 1.5222 | 60.80 | 12 | 228.9 | 4.7 | 17.7 | 0.7 |
| 1 1 14 | 1.5174 | 61.01 | 12 | 239.5 | 5.1 | 81.7 | 14.2 |
| 2 1 0 | 1.5103 | 61.33 | 12 | 272.7 | 6.6 | 55.5 | 6.5 |
| 2 1 5 | 1.4589 | 63.74 | 24 | 14.2 | 0.0 | 23.0 | 2.1 |
| 1 0 18 | 1.4587 | 63.75 | 12 | 315.6 | 8.1 | 50.1 | 5.0 |
| 1 1 15 | 1.4575 | 63.81 | 12 | 20.9 | 0.0 | 34.1 | 2.3 |
| 2 1 6 | 1.4379 | 64.79 | 24 | 361.4 | 20.5 | 61.7 | 14.8 |
| 2 1 7 | 1.4142 | 66.01 | 24 | 18.5 | 0.1 | 31.2 | 3.7 |
| 0 0 20 | 1.4102 | 66.22 | 2 | 354.1 | 1.6 | 103.1 | 3.3 |
| 1 1 16 | 1.4007 | 66.73 | 12 | 157.7 | 1.8 | 46.8 | 4.1 |
| 2 1 8 | 1.3883 | 67.40 | 24 | 56.4 | 0.5 | 28.1 | 2.9 |
| 1 1 17 | 1.3469 | 69.77 | 12 | 25.0 | 0.0 | 44.3 | 3.4 |

## Limits

Texture, absorption, anomalous scattering and diffuse scattering are left out. No separate long-range electric term is added to the phonons, so the splitting of longitudinal from transverse optical modes is missing at Γ and rough near it.
